# Charges and bonding: AcV9Sn2, polymorph F1 (part 2 of 2)

Calculated with VASP (r²SCAN+rVV10 and r²SCAN).

AcV9Sn2 is treated as an alloy, with no charges.

## Ordering F1-2 (P-3m1)

critic2 took 7.7 s, reading the grids included, with 16 threads (AMD EPYC).

The basins hold 468.000 of the cell's 468 valence electrons, and fill 648.88 of its 648.88 Å³. An atom's charge is the valence count that the calculation gives it, less the electrons N in its basin. Its radius is that of a sphere of the basin's volume.

The moments are sums of VASP's spin density in soft-edged spheres round the atoms, as large as can be without overlapping (radii V 1.06 Å). They miss the spin between the spheres, so they can lie below VASP's projected moments.

| Site | Atoms | Fractional position | Valence | N | Charge (e) | Volume (Å³) | Radius (Å) | Moment in a sphere (μB) |
| --- | --- | --- | --- | --- | --- | --- | --- | --- |
| Ac1 | 2 | 0.000 0.000 0.833 | 11 | 9.516 | +1.484 | 29.61 | 1.92 | -0.03, -0.03 |
| Ac2 | 1 | 0.000 0.000 0.500 | 11 | 9.485 | +1.515 | 28.91 | 1.90 | -0.02 |
| V1 | 2 | 0.333 0.667 0.747 | 13 | 12.879 | +0.121 | 14.70 | 1.52 | +1.41, +1.41 |
| V2 | 2 | 0.333 0.667 0.979 | 13 | 12.972 | +0.028 | 13.15 | 1.46 | -0.04, -0.05 |
| V3 | 2 | 0.333 0.667 0.688 | 13 | 12.971 | +0.029 | 13.17 | 1.46 | -0.03, -0.03 |
| V4 | 2 | 0.333 0.667 0.920 | 13 | 12.881 | +0.119 | 14.70 | 1.52 | +1.39, +1.39 |
| V5 | 2 | 0.667 0.333 0.960 | 13 | 12.805 | +0.195 | 13.03 | 1.46 | -1.11, -1.11 |
| V6 | 2 | 0.667 0.333 0.707 | 13 | 12.803 | +0.197 | 13.02 | 1.46 | -1.10, -1.10 |
| V7 | 1 | 0.000 0.000 0.000 | 13 | 12.874 | +0.126 | 13.27 | 1.47 | +0.53 |
| V8 | 2 | 0.000 0.000 0.732 | 13 | 12.783 | +0.217 | 13.95 | 1.49 | +0.33, +0.35 |
| V9 | 2 | 0.000 0.000 0.935 | 13 | 12.783 | +0.217 | 13.96 | 1.49 | +0.39, +0.42 |
| V10 | 2 | 0.000 0.000 0.399 | 13 | 12.781 | +0.219 | 14.00 | 1.50 | +0.57, +0.58 |
| V11 | 2 | 0.667 0.333 0.646 | 13 | 12.977 | +0.023 | 13.17 | 1.47 | -0.02, -0.02 |
| V12 | 2 | 0.667 0.333 0.587 | 13 | 12.888 | +0.112 | 14.69 | 1.52 | +1.36, +1.36 |
| V13 | 2 | 0.333 0.667 0.626 | 13 | 12.804 | +0.196 | 13.06 | 1.46 | -1.15, -1.15 |
| V14 | 2 | 0.000 0.000 0.667 | 13 | 12.872 | +0.128 | 13.30 | 1.47 | +0.56, +0.56 |
| Sn1 | 2 | 0.667 0.333 0.777 | 14 | 15.367 | -1.367 | 31.77 | 1.96 | -0.03, -0.03 |
| Sn2 | 2 | 0.667 0.333 0.890 | 14 | 15.363 | -1.363 | 31.80 | 1.97 | -0.03, -0.03 |
| Sn3 | 2 | 0.667 0.333 0.444 | 14 | 15.375 | -1.375 | 32.30 | 1.98 | -0.03, -0.03 |

For an error bar the charges were found again in r²SCAN with lighter settings: 500 eV, a 6×6×1 mesh, a grid of 54×54×480 points and no rVV10.

```
* Integrated atomic properties
# Integrable properties 1 to 4
# Id   cp   ncp   Name  Z   mult     Volume            Pop             Lap          electrons
  1    1    1      V    23  --   9.87598933E+01  2.69768954E+01 -5.29848646E+00  1.28622479E+01
  2    2    2      V    23  --   8.90183822E+01  3.30873893E+01 -4.39830435E+01  1.29818046E+01
  3    3    3      V    23  --   8.91339795E+01  4.29057129E+01  2.16703512E+01  1.29802570E+01
  4    4    4      V    23  --   9.87559684E+01  2.27560261E+01 -2.07028209E+00  1.28640846E+01
  5    5    5      V    23  --   8.77380742E+01  2.24583678E+01 -9.96304248E+00  1.27986724E+01
  6    6    6      V    23  --   8.76952184E+01  2.23128613E+01 -8.30369990E+00  1.27968825E+01
  7    7    7      V    23  --   8.94745530E+01  5.15360833E+01  1.74150749E+02  1.28695415E+01
  8    8    8      V    23  --   9.47017932E+01  2.23338295E+01 -2.93853874E+01  1.28026279E+01
  9    9    9      V    23  --   9.47790855E+01  2.25258129E+01 -9.05836738E+00  1.28025023E+01
  10   10   10     V    23  --   9.51071658E+01  2.23720330E+01 -5.74179210E+01  1.28017942E+01
  11   11   11     V    23  --   8.91851248E+01  2.61244446E+01 -1.23752268E+01  1.29874333E+01
  12   12   11     V    23  --   8.91851248E+01  2.61244446E+01 -1.23752268E+01  1.29874333E+01
  13   13   12     V    23  --   9.87355293E+01  2.37672456E+01 -2.14028261E+00  1.28718060E+01
  14   14   13     V    23  --   8.78564836E+01  2.24725389E+01  3.45961353E+00  1.27956535E+01
  15   15   13     V    23  --   8.78564836E+01  2.24725389E+01  3.45961349E+00  1.27956535E+01
  16   16   14     V    23  --   8.96948336E+01  2.76034516E+01  2.07815671E+02  1.28686024E+01
  17   17   12     V    23  --   9.87355293E+01  2.37672456E+01 -2.14028264E+00  1.28718060E+01
  18   18   10     V    23  --   9.51071658E+01  2.23720330E+01 -5.74179522E+01  1.28017942E+01
  19   19   6      V    23  --   8.76952184E+01  2.23128613E+01 -8.30369986E+00  1.27968825E+01
  20   20   5      V    23  --   8.77380742E+01  2.24583678E+01 -9.96304250E+00  1.27986724E+01
  21   21   4      V    23  --   9.87559684E+01  2.27560261E+01 -2.07028131E+00  1.28640846E+01
  22   22   3      V    23  --   8.91339795E+01  4.29057129E+01  2.16703512E+01  1.29802570E+01
  23   23   2      V    23  --   8.90183822E+01  3.30873893E+01 -4.39830435E+01  1.29818046E+01
  24   24   1      V    23  --   9.87598933E+01  2.69768954E+01 -5.29848634E+00  1.28622479E+01
  25   25   14     V    23  --   8.96948336E+01  2.76034516E+01  2.07815676E+02  1.28686024E+01
  26   26   9      V    23  --   9.47790855E+01  2.25258129E+01 -9.05836744E+00  1.28025023E+01
  27   27   8      V    23  --   9.47017932E+01  2.23338295E+01 -2.93853768E+01  1.28026279E+01
  28   28   15     Sn   50  --   2.14336914E+02  3.77766444E+02  1.82373722E+01  1.53667373E+01
  29   29   16     Sn   50  --   2.14502459E+02  7.93401978E+01  2.42522025E+01  1.53636541E+01
  30   30   17     Sn   50  --   2.17852506E+02  1.55625738E+02  1.48327146E+03  1.53741594E+01
  31   31   17     Sn   50  --   2.17852506E+02  1.55625738E+02  1.48327146E+03  1.53741594E+01
  32   32   16     Sn   50  --   2.14502459E+02  7.93401978E+01  2.42522045E+01  1.53636541E+01
  33   33   15     Sn   50  --   2.14336914E+02  3.77766444E+02  1.82373704E+01  1.53667373E+01
  34   34   18     Ac   89  --   1.99447710E+02  6.23485153E+02 -8.38677583E+01  9.50728647E+00
  35   35   19     Ac   89  --   1.94774075E+02  1.46965897E+04 -3.16383707E+03  9.47805594E+00
  36   36   18     Ac   89  --   1.99447710E+02  6.23485153E+02 -8.38677675E+01  9.50728647E+00
------------------------------------------------------------------------------------------------
  Sum                            4.37885087E+03  1.78959541E+04  2.05527328E-09  4.68000010E+02
```

critic2 took 3.9 s, reading the grids included, with 16 threads (AMD EPYC).

The error bar is the size of the change in each element's mean. It covers the settings, but neither the functional nor the choice of how to divide space.

| Element | First run (e) | Lighter settings (e) | ± |
| --- | --- | --- | --- |
| Ac | +1.495 | +1.502 | 0.008 |
| V | +0.138 | +0.137 | 0.001 |
| Sn | -1.368 | -1.368 | 0.000 |

Hirshfeld's rule divides space otherwise. It shares the density at each point among the atoms in proportion to their free, neutral densities, and usually gives smaller charges. Here it was applied to the smooth valence density of the first run.

```
* Integrated atomic properties
# Integrable properties 1 to 4
# Id   cp   ncp   Name  Z   mult     Volume            Pop             Lap          electrons
  1    1    1      V    23  --   1.08731758E+02  2.20214529E+01  1.74098978E-01  1.30389144E+01
  2    2    2      V    23  --   9.07485968E+01  2.24514065E+01  7.65808674E-02  1.30317726E+01
  3    3    3      V    23  --   9.08651558E+01  2.25401574E+01  1.88420114E-02  1.30305363E+01
  4    4    4      V    23  --   1.08690225E+02  2.21461947E+01  1.64533824E-01  1.30386274E+01
  5    5    5      V    23  --   9.31264632E+01  2.21204879E+01  1.38273603E-01  1.29986029E+01
  6    6    6      V    23  --   9.31348236E+01  2.19702903E+01  1.24028034E-01  1.29983396E+01
  7    7    7      V    23  --   9.24102768E+01  3.94271029E+01 -1.88588207E-01  1.29971024E+01
  8    8    8      V    23  --   1.02210048E+02  2.77138180E+01  6.93144447E-02  1.30048306E+01
  9    9    9      V    23  --   1.02248738E+02  2.39831808E+01  1.21529984E-01  1.30035936E+01
  10   10   10     V    23  --   1.02507528E+02  2.45572389E+01  1.22501754E-01  1.30031717E+01
  11   11   11     V    23  --   9.08223421E+01  2.22114558E+01 -1.26646413E-02  1.30330627E+01
  12   12   11     V    23  --   9.08223421E+01  2.22114556E+01 -1.26029029E-02  1.30330502E+01
  13   13   12     V    23  --   1.08518528E+02  2.25643542E+01  1.61081732E-01  1.30357585E+01
  14   14   13     V    23  --   9.33431798E+01  2.21274321E+01  1.01461529E-01  1.29998164E+01
  15   15   13     V    23  --   9.33431798E+01  2.21272861E+01  1.01594240E-01  1.29996546E+01
  16   16   14     V    23  --   9.25826396E+01  2.52700483E+01  2.17116120E-02  1.29952884E+01
  17   17   12     V    23  --   1.08518528E+02  2.25644014E+01  1.61050407E-01  1.30358179E+01
  18   18   10     V    23  --   1.02507528E+02  2.45571730E+01  1.22472686E-01  1.30030226E+01
  19   19   6      V    23  --   9.31348236E+01  2.19706294E+01  1.23787608E-01  1.29985746E+01
  20   20   5      V    23  --   9.31264632E+01  2.21208871E+01  1.37954151E-01  1.29989477E+01
  21   21   4      V    23  --   1.08690225E+02  2.21460132E+01  1.64652742E-01  1.30384296E+01
  22   22   3      V    23  --   9.08651558E+01  2.25402582E+01  1.88344235E-02  1.30305919E+01
  23   23   2      V    23  --   9.07485968E+01  2.24514866E+01  7.65177408E-02  1.30318249E+01
  24   24   1      V    23  --   1.08731758E+02  2.20212453E+01  1.74255146E-01  1.30387452E+01
  25   25   14     V    23  --   9.25826396E+01  2.52700068E+01  2.17381323E-02  1.29952888E+01
  26   26   9      V    23  --   1.02248738E+02  2.39828896E+01  1.21473494E-01  1.30032818E+01
  27   27   8      V    23  --   1.02210048E+02  2.77136827E+01  6.92265248E-02  1.30046260E+01
  28   28   15     Sn   50  --   1.52804923E+02  4.80965805E+01 -1.07163635E+00  1.40521432E+01
  29   29   16     Sn   50  --   1.52973292E+02  4.80820598E+01 -1.07251019E+00  1.40515532E+01
  30   30   17     Sn   50  --   1.54074090E+02  4.80638980E+01 -9.59544277E-01  1.40525247E+01
  31   31   17     Sn   50  --   1.54074090E+02  4.80639033E+01 -9.59501340E-01  1.40525032E+01
  32   32   16     Sn   50  --   1.52973292E+02  4.80820808E+01 -1.07244256E+00  1.40515567E+01
  33   33   15     Sn   50  --   1.52804923E+02  4.80965811E+01 -1.07160405E+00  1.40521373E+01
  34   34   18     Ac   89  --   2.70506768E+02  4.03934055E+02  1.33601428E+00  1.07539041E+01
  35   35   19     Ac   89  --   2.70662396E+02  8.75299085E+03  1.16163567E+00  1.07582513E+01
  36   36   18     Ac   89  --   2.70506768E+02  4.03934340E+02  1.33592515E+00  1.07541517E+01
------------------------------------------------------------------------------------------------
  Sum                            4.37885087E+03  1.04921264E+04 -3.74091349E-06  4.67999998E+02
```

critic2 took 19.3 s, reading the grids included, with 16 threads (AMD EPYC).

| Element | Valence | Mean N | Hirshfeld charge (e) | Bader charge (e) |
| --- | --- | --- | --- | --- |
| Ac | 11 | 10.755 | +0.245 | +1.495 |
| V | 13 | 13.016 | -0.016 | +0.138 |
| Sn | 14 | 14.052 | -0.052 | -1.368 |

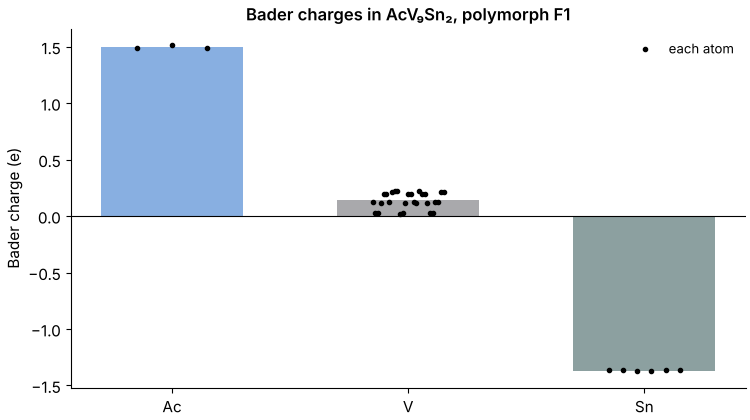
Ordering F1-2 (P-3m1). The Bader charge of each atom (dots) and each element's mean (bars).

Neighbours are pairs with no third atom in the sphere that they span, and within 1.2 times either atom's nearest distance, with each distance scaled by the two covalent radii. A contact with under a fifth of the density of the densest one between the same elements is left out, as is one whose line dips twice. Along each pair's straight line the density of all electrons was interpolated, and its least value found. That lies close to the bond critical point of an unbent bond. It is low where closed shells touch, and higher where electrons are shared. Its place divides the distance into two radii.

| Pair | Distance (Å) | In the cell | Least density (e/Å³) | First radius (Å) | Second radius (Å) |
| --- | --- | --- | --- | --- | --- |
| V11–V12 | 2.333 | 2 | 0.451 | 1.19 | 1.14 |
| V2–V4 | 2.346 | 2 | 0.442 | 1.20 | 1.15 |
| V1–V3 | 2.350 | 2 | 0.438 | 1.15 | 1.20 |
| V11–V6 | 2.395 | 2 | 0.393 | 1.22 | 1.17 |
| V2–V5 | 2.396 | 2 | 0.393 | 1.22 | 1.17 |
| V13–V3 | 2.407 | 2 | 0.387 | 1.18 | 1.23 |
| V14–V8 | 2.562 | 2 | 0.337 | 1.28 | 1.28 |
| V7–V9 | 2.567 | 2 | 0.332 | 1.28 | 1.28 |
| V10–V12 | 2.585 | 6 | 0.303 | 1.32 | 1.27 |
| V10–V14 | 2.585 | 2 | 0.318 | 1.29 | 1.29 |
| V4–V9 | 2.591 | 6 | 0.304 | 1.27 | 1.32 |
| V1–V8 | 2.592 | 6 | 0.304 | 1.27 | 1.32 |
| V3–V6 | 2.640 | 6 | 0.275 | 1.32 | 1.32 |
| V2–V5 | 2.641 | 6 | 0.275 | 1.32 | 1.32 |
| V11–V13 | 2.644 | 6 | 0.274 | 1.32 | 1.32 |
| V14–V3 | 2.648 | 6 | 0.271 | 1.32 | 1.32 |
| V2–V7 | 2.650 | 6 | 0.271 | 1.32 | 1.32 |
| V11–V14 | 2.651 | 6 | 0.271 | 1.33 | 1.33 |
| V5–V9 | 2.707 | 6 | 0.259 | 1.33 | 1.38 |
| V6–V8 | 2.707 | 6 | 0.259 | 1.33 | 1.38 |
| V10–V13 | 2.708 | 6 | 0.260 | 1.38 | 1.33 |
| V14–V6 | 2.978 | 6 | 0.242 | 1.46 | 1.52 |
| V5–V7 | 2.981 | 6 | 0.242 | 1.52 | 1.46 |
| V13–V14 | 2.989 | 6 | 0.239 | 1.52 | 1.46 |
| V2–V9 | 3.076 | 6 | 0.235 | 1.54 | 1.54 |
| V10–V11 | 3.083 | 6 | 0.235 | 1.54 | 1.54 |
| V5–Sn2 | 2.732 | 2 | 0.264 | 1.26 | 1.48 |
| V6–Sn1 | 2.733 | 2 | 0.264 | 1.23 | 1.50 |
| V13–Sn3 | 2.738 | 2 | 0.262 | 1.23 | 1.51 |
| V1–Sn1 | 2.777 | 6 | 0.266 | 1.25 | 1.53 |
| V4–Sn2 | 2.779 | 6 | 0.265 | 1.25 | 1.53 |
| V12–Sn3 | 2.792 | 6 | 0.262 | 1.26 | 1.54 |
| V8–Sn1 | 3.072 | 6 | 0.199 | 1.29 | 1.78 |
| V9–Sn2 | 3.072 | 6 | 0.199 | 1.32 | 1.75 |
| V10–Sn3 | 3.074 | 6 | 0.199 | 1.32 | 1.75 |
| Ac1–Sn1 | 3.355 | 6 | 0.166 | 1.68 | 1.68 |
| Ac2–Sn3 | 3.356 | 6 | 0.165 | 1.68 | 1.68 |
| Ac1–Sn2 | 3.357 | 6 | 0.165 | 1.68 | 1.68 |
| Ac1–V8 | 3.964 | 2 | 0.074 | 1.94 | 2.02 |
| Ac1–V9 | 3.966 | 2 | 0.074 | 1.94 | 2.02 |
| Ac2–V10 | 3.967 | 2 | 0.075 | 1.94 | 2.02 |
| Ac1–Ac1 | 4.371 | 6 | 0.056 | 2.19 | 2.19 |
| Ac2–Ac2 | 4.371 | 3 | 0.057 | 2.19 | 2.19 |

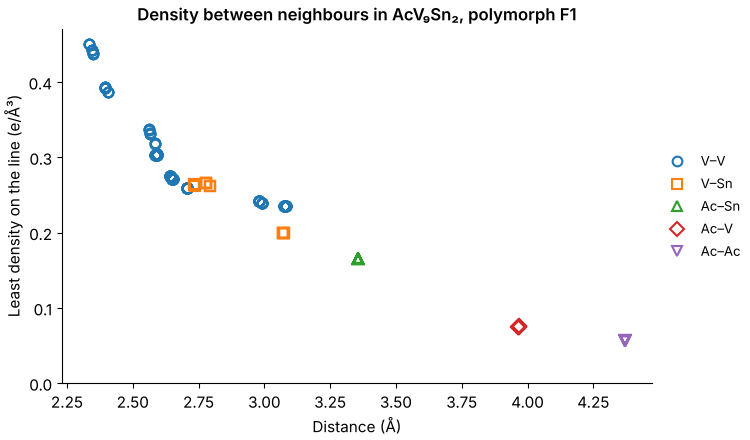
Ordering F1-2 (P-3m1). The least electron density on the straight line between each pair of neighbours, against their distance.

This is the density in e/Å³ along the densest contact of each pair of elements, against the share of the way from the first atom to the second.

| Share | V–V, 2.33 Å | V–Sn, 2.78 Å | Ac–Sn, 3.36 Å | Ac–V, 3.97 Å | Ac–Ac, 4.37 Å |
| --- | --- | --- | --- | --- | --- |
| 0.15 | 13.3 | 10.2 | 13.8 | 6.63 | 4.37 |
| 0.20 | 8.36 | 4.81 | 3.96 | 2.15 | 1.55 |
| 0.25 | 4.3 | 1.95 | 1.77 | 0.974 | 0.653 |
| 0.30 | 2.12 | 0.818 | 0.925 | 0.438 | 0.273 |
| 0.35 | 1.11 | 0.417 | 0.489 | 0.2 | 0.125 |
| 0.40 | 0.675 | 0.292 | 0.277 | 0.108 | 0.076 |
| 0.45 | 0.502 | 0.266 | 0.186 | 0.0799 | 0.0607 |
| 0.50 | 0.451 | 0.28 | 0.166 | 0.0755 | 0.0574 |
| 0.55 | 0.483 | 0.325 | 0.185 | 0.082 | 0.0607 |
| 0.60 | 0.633 | 0.42 | 0.235 | 0.0941 | 0.076 |
| 0.65 | 1.03 | 0.634 | 0.334 | 0.118 | 0.125 |
| 0.70 | 1.99 | 1.22 | 0.55 | 0.173 | 0.273 |
| 0.75 | 4.11 | 3.02 | 1.19 | 0.353 | 0.653 |
| 0.80 | 8.06 | 8.42 | 3.58 | 1.09 | 1.55 |
| 0.85 | 12.9 | 20.5 | 12.2 | 3.97 | 4.37 |

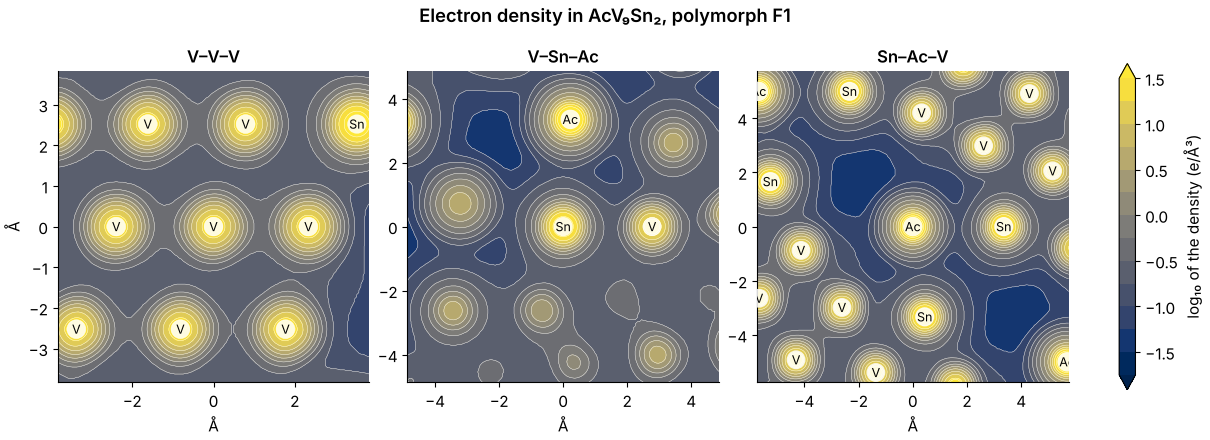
Ordering F1-2 (P-3m1). The density of all electrons in planes through V–V–V, V–Sn–Ac and Sn–Ac–V, with contours a quarter of a decade apart. Atoms within 0.35 Å of a plane are labelled.

The electron localisation function, ELF, is near 1 where electrons pair, 0.5 in a uniform gas, and near 0 between closed shells. It was found from the smooth valence orbitals, as the mean of the two spins', on a grid of 28×28×240 points, so it is only qualitative near a nucleus, and means nothing inside the cores. These are its values along the same lines.

| Share | V–V | V–Sn | Ac–Sn | Ac–V | Ac–Ac |
| --- | --- | --- | --- | --- | --- |
| 0.25 | 0.75 | 0.58 | 0.84 | 0.82 | 0.76 |
| 0.30 | 0.61 | 0.29 | 0.79 | 0.64 | 0.45 |
| 0.35 | 0.42 | 0.13 | 0.62 | 0.28 | 0.14 |
| 0.40 | 0.30 | 0.14 | 0.33 | 0.09 | 0.08 |
| 0.45 | 0.25 | 0.26 | 0.18 | 0.07 | 0.10 |
| 0.50 | 0.24 | 0.40 | 0.22 | 0.12 | 0.12 |
| 0.55 | 0.22 | 0.41 | 0.39 | 0.18 | 0.10 |
| 0.60 | 0.22 | 0.36 | 0.48 | 0.20 | 0.08 |
| 0.65 | 0.32 | 0.36 | 0.42 | 0.15 | 0.14 |
| 0.70 | 0.55 | 0.32 | 0.39 | 0.12 | 0.45 |
| 0.75 | 0.72 | 0.21 | 0.35 | 0.19 | 0.76 |

| Pair | Mean ELF where the density is least |
| --- | --- |
| V–V | 0.30 |
| V–Sn | 0.23 |
| Ac–Sn | 0.22 |
| Ac–V | 0.11 |
| Ac–Ac | 0.11 |

Its maxima above 0.6 that lie over 0.45 Å from every nucleus mark bonding pairs, lone pairs, or the closed outer shell of an anion or a cation. One this close to a heavy atom can lie inside its core. In a void with almost no density the function is unreliable. This is the highest beside each site.

| Nearest site | ELF | Fractional position | Distance (Å) | Next nearest | Its distance (Å) |
| --- | --- | --- | --- | --- | --- |
| Ac1 | 0.86 | 0.107 0.214 0.833 | 0.81 | Sn1 | 3.14 |
| Ac2 | 0.86 | 0.000 0.000 0.479 | 0.82 | Sn3 | 2.88 |
| V8 | 0.80 | 0.000 0.000 0.746 | 0.53 | V1 | 2.52 |
| V10 | 0.80 | 0.000 0.000 0.412 | 0.54 | V12 | 2.52 |
| V9 | 0.80 | 0.000 0.000 0.921 | 0.54 | V4 | 2.52 |
| V7 | 0.79 | 0.000 0.000 0.012 | 0.49 | V9 | 2.08 |
| V14 | 0.79 | 0.000 0.000 0.654 | 0.51 | V10 | 2.08 |
| V2 | 0.79 | 0.643 0.321 0.008 | 0.49 | V5 | 1.92 |
| V11 | 0.79 | 0.429 0.786 0.354 | 0.48 | V13 | 2.22 |
| V12 | 0.78 | 0.357 0.679 0.425 | 0.47 | Sn3 | 2.58 |
| V3 | 0.78 | 0.679 0.357 0.325 | 0.50 | V13 | 1.92 |
| V4 | 0.78 | 0.357 0.714 0.908 | 0.48 | Sn2 | 2.45 |
| V1 | 0.78 | 0.214 0.571 0.750 | 0.49 | V8 | 2.29 |
| V6 | 0.78 | 0.393 0.786 0.296 | 0.47 | V3 | 2.17 |
| V13 | 0.78 | 0.393 0.786 0.629 | 0.47 | V11 | 2.18 |
| V5 | 0.78 | 0.214 0.607 0.038 | 0.47 | V2 | 2.18 |
| Sn3 | 0.70 | 0.643 0.321 0.483 | 1.56 | Ac2 | 2.52 |
| Sn1 | 0.63 | 0.679 0.357 0.817 | 1.56 | Ac1 | 2.52 |
| Sn2 | 0.62 | 0.643 0.321 0.850 | 1.57 | Ac1 | 2.52 |

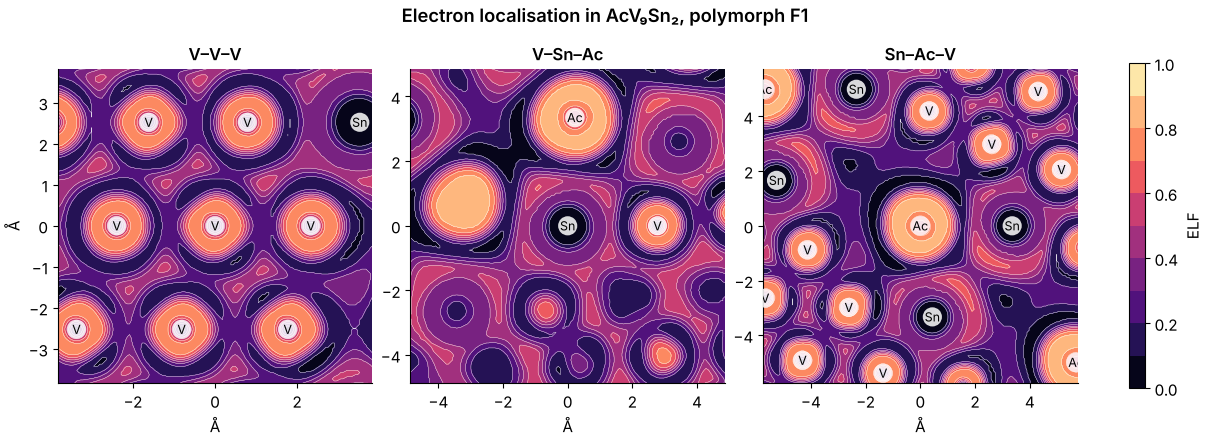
Ordering F1-2 (P-3m1). The electron localisation function of the valence electrons in planes through V–V–V, V–Sn–Ac and Sn–Ac–V. Atoms within 0.35 Å of a plane are labelled, and values inside their cores mean nothing. Any specks or ragged edges where the density is low are numerical noise.

VASP averages an electron's electrostatic energy in the smooth density over a small sphere round each nucleus. Between atoms of one element, a lower energy tends to bind the core electrons more tightly. It isn't a core level, which also feels exchange and correlation, and the true shape of the atom's own shells inside its sphere. So calculated core levels can split by more or less. These are VASP's values in eV, with the atoms in order of atomic number.

```
 average (electrostatic) potential at core
       1 -97.9305       2 -97.8745       3 -97.8841       4 -97.9517       5 -98.0463
       6 -98.0507       7 -97.8764       8 -98.1190       9 -98.1351      10 -98.1248
      11 -97.8716      12 -97.8706      13 -97.9757      14 -98.0194      15 -98.0209
      16 -97.8857      17 -97.9732      18 -98.1271      19 -98.0483      20 -98.0429
      21 -97.9584      22 -97.8838      23 -97.8752      24 -97.9356      25 -97.8854
      26 -98.1395      27 -98.1222      28 -77.2812      29 -77.2900      30 -77.2401
      31 -77.2414      32 -77.2927      33 -77.2828      34 -75.8044      35 -75.7140
      36 -75.8048
```

| Site | Energy at the core (eV) | Below the element's mean (eV) | Madelung potential of the Bader charges (V) |
| --- | --- | --- | --- |
| Ac1 | -75.805 | +0.03 | -12.13 |
| Ac2 | -75.714 | -0.06 | -12.31 |
| V1 | -97.933 | -0.05 | -3.04 |
| V2 | -97.875 | -0.11 | +3.91 |
| V3 | -97.884 | -0.10 | +3.84 |
| V4 | -97.955 | -0.03 | -2.98 |
| V5 | -98.045 | +0.06 | +0.58 |
| V6 | -98.049 | +0.06 | +0.52 |
| V7 | -97.876 | -0.11 | +3.49 |
| V8 | -98.121 | +0.13 | -1.87 |
| V9 | -98.137 | +0.15 | -1.84 |
| V10 | -98.126 | +0.14 | -1.99 |
| V11 | -97.871 | -0.12 | +3.86 |
| V12 | -97.974 | -0.01 | -2.97 |
| V13 | -98.020 | +0.03 | +0.45 |
| V14 | -97.886 | -0.10 | +3.39 |
| Sn1 | -77.282 | +0.01 | +8.25 |
| Sn2 | -77.291 | +0.02 | +8.25 |
| Sn3 | -77.241 | -0.03 | +8.30 |

The Madelung potentials are Ewald sums over point charges at the other nuclei. A higher one binds electrons more tightly, but it leaves out the atom's own charge and the shapes of its neighbours, so it need not follow small shifts. Their energy, E = ½ Σ qV, is -1.73 eV per atom with the Bader charges.

## Means over the orderings

The weights are scaled to add to one: 0.865 and 0.135. The spread is the weighted standard deviation.

| Element | Bader charge (e) | Spread between orderings (e) | Volume (Å³) |
| --- | --- | --- | --- |
| Ac | +1.515 | 0.008 | 28.94 |
| V | +0.138 | 0.000 | 13.68 |
| Sn | -1.378 | 0.004 | 32.28 |

| Pair | Distance (Å) | Least density (e/Å³) | Orderings that have it |
| --- | --- | --- | --- |
| V–V | 2.725 | 0.282 | F1-1 (P-3m1) and F1-2 (P-3m1) |
| V–Sn | 2.906 | 0.235 | F1-1 (P-3m1) and F1-2 (P-3m1) |
| Ac–Sn | 3.355 | 0.166 | F1-1 (P-3m1) and F1-2 (P-3m1) |
| Ac–V | 3.971 | 0.075 | F1-1 (P-3m1) and F1-2 (P-3m1) |
| Ac–Ac | 4.373 | 0.057 | F1-1 (P-3m1) and F1-2 (P-3m1) |
